# Powder patterns and thermal motion: SiMo3H22, polymorph S41

DFT here is VASP in r²SCAN+rVV10.

The nominal charges in SiMo3H22 are Si +4, Mo +6 and H -1.

The phonons here are calculated in the learned interatomic potential that was used for the structure search.

A powder pattern is how a laboratory would recognise the phase. The lines' places follow from the cell by Bragg's law, λ = 2d sin θ, and their strengths from the structure factor F = Σ f·exp(−2π² g·U·g)·exp(2πi g·r), summed over the atoms. Here g is the reciprocal vector of length 1/d, r an atom's place, U its tensor of mean square displacements, and f its scattering strength. For X-rays f starts at the atomic number and falls with sin θ/λ, and for neutrons it's a fixed length, which doesn't grow with the atomic number. Both come from standard tables for neutral, natural atoms. The wavelength is set to λ = 1.5406 Å (copper Kα₁) throughout.

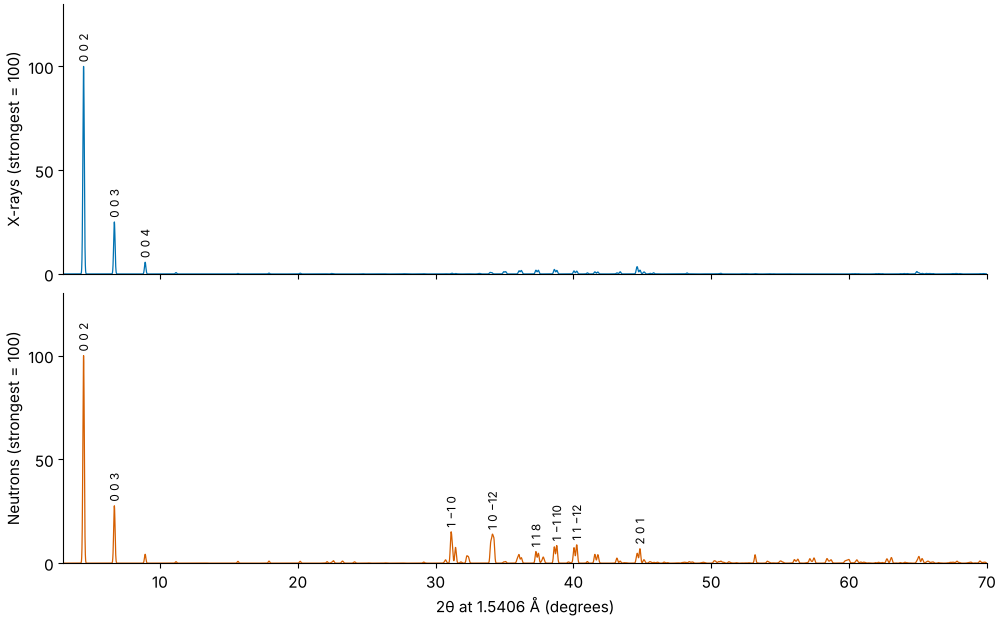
The calculated powder pattern of S41, for X-rays (top) and neutrons (bottom). Lines are given a full width of 0.12°, and some strong peaks are labelled, in the conventional cell of S41, by the reflection that adds the most at their top.

## Polymorph S41

DFT's static cell, in P1, has a = 4.061, b = 4.061 and c = 39.666 Å, with α = 92.5°, β = 92.8° and γ = 90.0°. No thermal expansion could be calculated for it, so that cell is used, and a warm sample's lines would shift.

Its harmonic phonons in the learned potential aren't all real as interpolated, so no thermal factors are applied, and the lines at high angles are too strong.

### The strongest X-ray line, worked through

For 0 0 2, d = 19.7891 Å, so 2θ = 4.46° and sin θ/λ = 0.0253 per Å. Each element's sum is over its atoms in the calculated cell of 52, and holds their phases.

| Element | f (electrons) | Sum, real part | Imaginary part |
| --- | --- | --- | --- |
| H | 0.99 | −2.784 | −0.121 |
| Si | 13.85 | 0.835 | −0.036 |
| Mo | 41.71 | 5.180 | −0.225 |

Adding f times each sum gives |F| = 225.1 electrons. The line's strength is |F|² times the number of equivalent reflections, 2, times the Lorentz and polarisation factor (1 + cos²2θ)/(sin²θ·cos θ) = 1317.0. Neutrons have the same form without the factor 1 + cos²2θ.

### Lines

From 2θ = 3.1° to 70°, 60 distinct reflections reach 1% of the strongest for X-rays or for neutrons. Reflections that overlap are listed apart.

| h k l | d (Å) | 2θ (°) | Equivalents | X-ray F (electrons) | X-ray strength (strongest = 100) | Neutron F (fm) | Neutron strength (strongest = 100) |
| --- | --- | --- | --- | --- | --- | --- | --- |
| 0 0 2 | 19.7891 | 4.46 | 2 | 225.1 | 100.0 | 48.7 | 100.0 |
| 0 0 3 | 13.1927 | 6.69 | 2 | 169.2 | 25.0 | 38.4 | 27.6 |
| 0 0 4 | 9.8945 | 8.93 | 2 | 107.2 | 5.6 | 20.1 | 4.3 |
| 1 0 −10 | 2.9057 | 30.75 | 2 | 36.0 | 0.0 | 32.7 | 1.0 |
| 1 −1 0 | 2.8719 | 31.12 | 2 | 41.4 | 0.1 | 86.6 | 6.9 |
| 1 1 −1 | 2.8715 | 31.12 | 2 | 37.2 | 0.1 | 81.6 | 6.1 |
| −1 1 1 | 2.8651 | 31.19 | 2 | 43.9 | 0.1 | 39.5 | 1.4 |
| 1 −1 1 | 2.8636 | 31.21 | 2 | 45.4 | 0.1 | 40.6 | 1.5 |
| 1 1 −2 | 2.8628 | 31.22 | 2 | 54.3 | 0.1 | 65.6 | 3.9 |
| 1 1 1 | 2.8442 | 31.43 | 2 | 42.4 | 0.1 | 47.3 | 2.0 |
| −1 1 2 | 2.8436 | 31.43 | 2 | 42.6 | 0.1 | 50.6 | 2.3 |
| 1 −1 2 | 2.8406 | 31.47 | 2 | 41.9 | 0.1 | 55.8 | 2.8 |
| 1 1 −3 | 2.8393 | 31.48 | 2 | 35.8 | 0.0 | 35.2 | 1.1 |
| 0 1 10 | 2.7724 | 32.26 | 2 | 29.8 | 0.0 | 59.4 | 3.0 |
| 1 0 10 | 2.7650 | 32.35 | 2 | 26.4 | 0.0 | 44.3 | 1.7 |
| 1 0 −11 | 2.7605 | 32.41 | 2 | 18.4 | 0.0 | 44.0 | 1.7 |
| 0 1 11 | 2.6346 | 34.00 | 2 | 7.8 | 0.0 | 105.0 | 8.6 |
| 1 0 11 | 2.6277 | 34.09 | 2 | 6.7 | 0.0 | 94.6 | 7.0 |
| 1 0 −12 | 2.6234 | 34.15 | 2 | 11.3 | 0.0 | 100.4 | 7.8 |
| 0 1 −12 | 2.6167 | 34.24 | 2 | 8.4 | 0.0 | 114.3 | 10.1 |
| 1 0 −13 | 2.4950 | 35.97 | 2 | 7.2 | 0.0 | 47.1 | 1.6 |
| 1 1 7 | 2.4901 | 36.04 | 2 | 171.0 | 0.8 | 46.1 | 1.5 |
| 0 1 −13 | 2.4887 | 36.06 | 2 | 7.8 | 0.0 | 42.5 | 1.3 |
| −1 1 8 | 2.4878 | 36.07 | 2 | 173.2 | 0.8 | 40.5 | 1.1 |
| 1 −1 8 | 2.4797 | 36.20 | 2 | 176.1 | 0.8 | 41.2 | 1.2 |
| 1 1 −9 | 2.4770 | 36.24 | 2 | 176.4 | 0.8 | 46.9 | 1.5 |
| 1 1 8 | 2.4110 | 37.26 | 2 | 194.6 | 1.0 | 68.3 | 3.1 |
| −1 1 9 | 2.4087 | 37.30 | 2 | 195.7 | 1.0 | 66.4 | 2.9 |
| 1 −1 9 | 2.4004 | 37.43 | 2 | 198.4 | 1.0 | 58.9 | 2.3 |
| 1 1 −10 | 2.3977 | 37.48 | 2 | 198.0 | 1.0 | 67.0 | 2.9 |
| 1 0 13 | 2.3789 | 37.79 | 2 | 6.0 | 0.0 | 52.6 | 1.8 |
| 1 0 −14 | 2.3752 | 37.85 | 2 | 5.6 | 0.0 | 51.0 | 1.7 |
| 1 1 9 | 2.3309 | 38.59 | 2 | 203.4 | 1.0 | 78.4 | 3.8 |
| −1 1 10 | 2.3285 | 38.64 | 2 | 202.9 | 1.0 | 83.1 | 4.3 |
| 1 −1 10 | 2.3203 | 38.78 | 2 | 200.9 | 0.9 | 96.4 | 5.7 |
| 1 1 −11 | 2.3176 | 38.83 | 2 | 203.7 | 1.0 | 77.0 | 3.6 |
| 1 1 10 | 2.2510 | 40.02 | 2 | 194.8 | 0.8 | 77.7 | 3.5 |
| −1 1 11 | 2.2486 | 40.07 | 2 | 192.4 | 0.8 | 89.9 | 4.7 |
| 1 −1 11 | 2.2405 | 40.22 | 2 | 190.2 | 0.8 | 92.1 | 4.9 |
| 1 1 −12 | 2.2378 | 40.27 | 2 | 189.2 | 0.8 | 94.1 | 5.1 |
| 1 1 11 | 2.1722 | 41.54 | 2 | 168.9 | 0.6 | 66.8 | 2.4 |
| −1 1 12 | 2.1699 | 41.59 | 2 | 168.0 | 0.6 | 63.7 | 2.2 |
| 1 −1 12 | 2.1619 | 41.75 | 2 | 164.9 | 0.5 | 59.8 | 1.9 |
| 1 1 −13 | 2.1593 | 41.80 | 2 | 162.6 | 0.5 | 67.8 | 2.5 |
| 1 1 12 | 2.0953 | 43.14 | 2 | 127.8 | 0.3 | 56.7 | 1.6 |
| −1 1 13 | 2.0930 | 43.19 | 2 | 127.3 | 0.3 | 46.2 | 1.1 |
| 0 2 −1 | 2.0307 | 44.58 | 2 | 214.8 | 0.8 | 60.0 | 1.7 |
| 0 2 −2 | 2.0273 | 44.66 | 2 | 189.2 | 0.6 | 70.3 | 2.4 |
| 2 0 1 | 2.0203 | 44.83 | 2 | 164.1 | 0.5 | 78.9 | 3.0 |
| 2 0 −3 | 2.0196 | 44.84 | 2 | 161.1 | 0.4 | 77.6 | 2.9 |
| 0 0 23 | 1.7208 | 53.19 | 2 | 103.4 | 0.1 | 103.9 | 3.9 |
| 1 −2 12 | 1.6028 | 57.45 | 2 | 5.3 | 0.0 | 58.6 | 1.1 |
| 1 2 −13 | 1.6017 | 57.49 | 2 | 3.3 | 0.0 | 59.6 | 1.1 |
| 2 −1 13 | 1.5429 | 59.90 | 2 | 3.6 | 0.0 | 61.1 | 1.1 |
| −1 1 22 | 1.5271 | 60.58 | 2 | 11.1 | 0.0 | 65.3 | 1.2 |
| 1 1 22 | 1.4800 | 62.73 | 2 | 14.0 | 0.0 | 72.5 | 1.5 |
| −1 1 23 | 1.4785 | 62.80 | 2 | 18.0 | 0.0 | 62.6 | 1.1 |
| 1 −1 23 | 1.4737 | 63.03 | 2 | 17.7 | 0.0 | 75.5 | 1.6 |
| 1 1 −24 | 1.4721 | 63.10 | 2 | 19.5 | 0.0 | 83.4 | 1.9 |
| 2 −2 2 | 1.4318 | 65.10 | 2 | 139.6 | 0.1 | 63.3 | 1.1 |

## Limits

Texture, absorption, anomalous scattering and diffuse scattering are left out. The peaks' angles have no error bar, since the learned potential's relaxed structure is too far from DFT's for their lines to be compared. No thermal factors or expansion could be calculated for S41, since too many of its interpolated phonons in the learned potential are imaginary. Ordinary hydrogen gives neutrons a large incoherent background, and the deuteride's strengths would differ.


Relaxed in the learned potential, S41 has the same structure as S36, with no atom over 0.02 Å from its counterpart. So the thermal
  motion and expansion here are that one structure's, and can't tell those polymorphs apart.